# The orderings of V3Sn5ClO12 on framework F3

The nominal charges in V3Sn5ClO12 are V +5, Sn +2, Cl -1 and O -2. This lists ways in which its elements can be arranged on one framework, each relaxed, atoms and cell together. These energies come from a learned interatomic potential, not from DFT, and are for static structures at zero pressure.

Framework F3 was taken from state S373. In its cell of 63 atoms, V and Sn share sites, which gives 1307504 arrangements. With the shared sites taken as alike it has space group Cm, and 3 symmetry operations map the cell on itself. 851 distinct ones were relaxed. A lattice cluster expansion proposed most of them, by importance sampling, but every energy is the potential's own. In 33 the atoms left the framework as they relaxed.

The mean cell, in Å and degrees: a 9.485, b 9.994, c 10.849, α 113.6, β 106.9, γ 99.1
Its other atoms, in fractional coordinates:
Cl 0.387 0.469 0.937
Cl 0.723 0.474 0.943
Cl 0.059 0.480 0.941
O 0.350 0.344 0.381
O 0.190 0.952 0.096
O 0.194 0.581 0.323
O 0.305 0.526 0.655
O 0.488 0.753 0.591
O 0.136 0.083 0.365
O 0.068 0.213 0.111
O 0.448 0.976 0.855
O 0.305 0.896 0.464
O 0.420 0.289 0.611
O 0.572 0.748 0.842
O 0.372 0.782 0.224
O 0.688 0.347 0.387
O 0.526 0.950 0.098
O 0.548 0.582 0.325
O 0.640 0.526 0.657
O 0.825 0.757 0.595
O 0.468 0.082 0.364
O 0.411 0.211 0.113
O 0.780 0.977 0.854
O 0.638 0.898 0.466
O 0.752 0.287 0.614
O 0.906 0.748 0.844
O 0.707 0.784 0.226
O 0.019 0.345 0.386
O 0.857 0.952 0.098
O 0.875 0.584 0.328
O 0.974 0.526 0.659
O 0.159 0.757 0.595
O 0.801 0.082 0.366
O 0.740 0.212 0.110
O 0.116 0.981 0.855
O 0.973 0.900 0.467
O 0.086 0.286 0.614
O 0.239 0.748 0.844
O 0.037 0.783 0.224
The shared sites:
1 0.510 0.515 0.782
2 0.409 0.097 0.679
3 0.290 0.361 0.186
4 0.363 0.752 0.711
5 0.249 0.933 0.280
6 0.212 0.306 0.480
7 0.664 0.991 0.997
8 0.417 0.723 0.387
9 0.846 0.512 0.785
10 0.738 0.098 0.676
11 0.630 0.367 0.199
12 0.693 0.753 0.709
13 0.583 0.933 0.280
14 0.543 0.305 0.477
15 0.995 0.991 0.996
16 0.754 0.732 0.392
17 0.181 0.512 0.781
18 0.080 0.103 0.677
19 0.959 0.366 0.201
20 0.030 0.755 0.711
21 0.915 0.935 0.280
22 0.879 0.304 0.481
23 0.332 0.989 0.996
24 0.085 0.730 0.391

Each line gives the elements on the shared sites in that order, the space group before relaxing if it isn't P1, the number of arrangements that symmetry makes the same as this one, the relaxed volume in Å³/atom, and the energy in meV per atom above the lowest state of V3Sn5ClO12 that the search found. These are the 100 lowest of the 851, in no order.

V Sn Sn V Sn Sn Sn V V Sn Sn V Sn Sn V V V Sn Sn V Sn Sn Sn Sn, ×3, 13.71, +18.9
V Sn Sn V Sn V Sn Sn V Sn Sn V Sn Sn Sn V V Sn Sn V V Sn Sn Sn, ×3, 13.90, +13.6
V Sn Sn V Sn Sn Sn Sn V Sn Sn V Sn Sn Sn Sn V Sn Sn V Sn V V V, ×3, 13.87, +13.2
V Sn Sn V Sn V Sn Sn V Sn Sn V Sn Sn Sn Sn V Sn Sn V V V Sn Sn, ×3, 13.96, +18.6
V Sn Sn V Sn V V Sn V Sn Sn Sn V Sn Sn V V Sn Sn V Sn Sn Sn Sn, ×3, 13.87, +18.4
V Sn Sn V Sn Sn V V V Sn Sn V Sn Sn Sn Sn V Sn Sn V Sn V Sn Sn, ×3, 13.78, +17.0
V Sn Sn V Sn V Sn Sn V Sn Sn Sn Sn Sn Sn Sn V Sn Sn V Sn V V V, ×3, 14.00, +19.0
V Sn Sn Sn Sn V Sn Sn V Sn Sn V V V Sn Sn V Sn Sn V Sn Sn Sn V, ×3, 14.03, +17.7
V Sn Sn V Sn Sn Sn Sn V Sn Sn V Sn Sn Sn V V Sn Sn V Sn V Sn V, ×3, 13.91, +12.7
V Sn Sn V Sn V Sn V V Sn Sn Sn V Sn Sn Sn V Sn Sn V Sn Sn Sn V, ×3, 13.94, +16.3
V Sn Sn V Sn Sn V Sn V Sn Sn V V Sn Sn V V Sn Sn V Sn Sn Sn Sn, ×3, 13.73, +18.4
V Sn Sn V Sn Sn V Sn V Sn Sn V Sn V Sn Sn V Sn Sn V Sn Sn Sn V, ×3, 13.81, +15.2
V Sn Sn V Sn V Sn Sn V Sn Sn V V Sn Sn V V Sn Sn V Sn Sn Sn Sn, ×3, 13.89, +12.6
V Sn Sn V Sn V V Sn V Sn Sn V Sn Sn Sn Sn V Sn Sn V Sn Sn Sn V, ×3, 13.81, +15.0
V Sn Sn V Sn V Sn Sn V Sn Sn V Sn Sn V Sn V Sn Sn V Sn Sn Sn V, ×3, 13.82, +13.7
V Sn Sn Sn Sn V V Sn V Sn Sn V V Sn Sn Sn V Sn Sn V Sn Sn Sn V, ×3, 13.85, +17.6
V Sn Sn V Sn V Sn Sn V Sn Sn V Sn V Sn V V Sn Sn Sn Sn Sn Sn V, ×3, 14.06, +16.4
V Sn Sn Sn Sn V Sn Sn V Sn Sn V V Sn V Sn V Sn Sn V Sn Sn Sn V, ×3, 13.83, +15.5
V Sn Sn Sn Sn V Sn Sn V Sn Sn V Sn Sn Sn V V Sn Sn V Sn V V Sn, ×3, 13.94, +17.8
V Sn Sn V Sn V Sn V V Sn Sn V Sn Sn Sn V V Sn Sn V Sn Sn Sn Sn, ×3, 13.91, +12.9
V Sn Sn V Sn Sn V Sn V Sn Sn V Sn Sn Sn V V Sn Sn V V Sn Sn Sn, ×3, 13.72, +18.7
V Sn Sn Sn Sn V Sn V V Sn Sn V V Sn Sn V V Sn Sn V Sn Sn Sn Sn, ×3, 13.93, +17.5
V Sn Sn V Sn Sn V V V Sn Sn V Sn Sn Sn V V Sn Sn Sn Sn V Sn Sn, ×3, 13.86, +16.8
V Sn Sn Sn Sn Sn Sn Sn V Sn Sn V Sn V Sn V V Sn Sn V Sn V Sn V, ×3, 14.05, +15.7
V Sn Sn V Sn Sn V Sn V Sn Sn V Sn V Sn V V Sn Sn V Sn Sn Sn Sn, ×3, 13.81, +15.2
V Sn Sn V Sn V V Sn V Sn Sn V Sn Sn Sn Sn V Sn Sn V Sn V Sn Sn, ×3, 13.93, +14.9
V Sn Sn V Sn V Sn Sn V Sn Sn V V Sn Sn Sn V Sn Sn V Sn Sn Sn V, ×3, 13.90, +12.0
V Sn Sn V Sn Sn Sn V V Sn Sn V Sn Sn V V V Sn Sn Sn Sn Sn Sn V, ×3, 13.93, +17.8
V Sn Sn V Sn Sn Sn Sn V Sn Sn V V Sn Sn V V Sn Sn V V Sn Sn Sn, ×3, 13.78, +16.5
V Sn Sn V Sn V V Sn V Sn Sn Sn Sn V Sn V V Sn Sn V Sn Sn Sn Sn, ×3, 13.94, +17.5
V Sn Sn V Sn V V Sn V Sn Sn V Sn Sn Sn V V Sn Sn V Sn Sn Sn Sn, ×3, 13.80, +15.1
V Sn Sn V Sn Sn Sn V V Sn Sn V Sn Sn Sn V V Sn Sn V V Sn Sn Sn, ×3, 13.81, +16.4
V Sn Sn Sn Sn V Sn Sn V Sn Sn V Sn Sn Sn Sn V Sn Sn V Sn V V V, ×3, 14.01, +17.3
V Sn Sn V Sn V Sn Sn V Sn Sn Sn V V Sn Sn V Sn Sn V Sn Sn Sn V, ×3, 14.02, +17.5
V Sn Sn V Sn V V Sn V Sn Sn V Sn Sn Sn Sn V Sn Sn V Sn Sn V Sn, ×3, 13.81, +17.4
V Sn Sn Sn Sn V Sn V V Sn Sn V Sn Sn V Sn V Sn Sn V Sn V Sn Sn, ×3, 13.92, +17.0
V Sn Sn V Sn Sn V Sn V Sn Sn V Sn Sn Sn Sn V Sn Sn V V Sn Sn V, ×3, 13.72, +18.6
V Sn Sn V Sn Sn V V V Sn Sn V Sn Sn Sn Sn V Sn Sn Sn Sn V Sn V, ×3, 13.86, +16.9
V Sn Sn Sn Sn V Sn V V Sn Sn V V Sn Sn Sn V Sn Sn V Sn Sn Sn V, ×3, 13.94, +16.0
V Sn Sn V Sn V Sn Sn V Sn Sn V V Sn Sn Sn V Sn Sn Sn Sn Sn V V, ×3, 13.92, +17.5
V Sn Sn V Sn Sn V Sn V Sn Sn V Sn Sn V Sn V Sn Sn V Sn Sn V Sn, Cm, ×1, 13.70, +18.8
V Sn Sn V Sn Sn V Sn V Sn Sn V Sn Sn V V V Sn Sn V Sn Sn Sn Sn, ×3, 13.63, +18.3
V Sn Sn V Sn V Sn Sn V Sn Sn V V Sn Sn V V Sn Sn Sn Sn Sn Sn V, ×3, 13.95, +16.7
V Sn Sn V Sn V Sn Sn V Sn Sn V Sn V Sn Sn V Sn Sn V Sn Sn V Sn, ×3, 13.93, +15.0
V Sn Sn V Sn V V Sn V Sn Sn Sn V Sn Sn Sn V Sn Sn V Sn Sn Sn V, ×3, 13.86, +18.3
V Sn Sn V Sn V Sn Sn V Sn Sn Sn Sn Sn Sn V V Sn Sn V Sn V V Sn, ×3, 13.94, +18.5
V Sn Sn Sn Sn V Sn Sn V Sn Sn V V V Sn V V Sn Sn V Sn Sn Sn Sn, ×3, 14.01, +18.2
V Sn Sn V Sn Sn V Sn V Sn Sn V Sn Sn V Sn V Sn Sn V Sn V Sn Sn, ×3, 13.80, +16.5
V Sn Sn V Sn V Sn V V Sn Sn Sn V Sn Sn V V Sn Sn V Sn Sn Sn Sn, ×3, 13.94, +17.6
V Sn Sn V Sn Sn V Sn V Sn Sn V V Sn Sn Sn V Sn Sn V Sn Sn Sn V, ×3, 13.72, +17.6
V Sn Sn V Sn V Sn Sn V Sn Sn Sn V Sn Sn Sn V Sn Sn V Sn Sn V V, ×3, 13.90, +18.2
V Sn Sn V Sn V V Sn V Sn Sn V Sn V Sn Sn V Sn Sn V Sn Sn Sn Sn, ×3, 13.94, +15.8
V Sn Sn V Sn Sn Sn Sn V Sn Sn V V Sn Sn V V Sn Sn V Sn Sn Sn V, ×3, 13.80, +16.1
V Sn Sn Sn V V Sn Sn V Sn Sn V Sn V Sn V V Sn Sn V Sn Sn Sn Sn, ×3, 14.02, +18.5
V Sn Sn V Sn Sn Sn Sn V Sn Sn V V Sn Sn Sn V Sn Sn V Sn Sn V V, ×3, 13.73, +15.3
V Sn Sn V Sn Sn V Sn V Sn Sn V Sn Sn Sn Sn V Sn Sn V Sn V V Sn, ×3, 13.76, +16.8
V Sn Sn V Sn Sn Sn Sn V Sn Sn V V Sn Sn Sn V Sn Sn V Sn V Sn V, ×3, 13.90, +13.0
V Sn Sn V Sn V Sn Sn V Sn Sn V V Sn V Sn V Sn Sn Sn Sn Sn Sn V, ×3, 13.87, +15.3
V Sn Sn V Sn Sn Sn V V Sn Sn V Sn Sn Sn Sn V Sn Sn V Sn Sn V V, ×3, 13.77, +15.6
V Sn Sn V V Sn Sn Sn V Sn Sn V V Sn Sn V V Sn Sn V Sn Sn Sn Sn, ×3, 13.80, +17.2
V Sn Sn V Sn V V Sn V Sn Sn V V Sn Sn Sn V Sn Sn Sn Sn Sn Sn V, ×3, 13.84, +18.4
V Sn Sn V Sn Sn Sn V V Sn Sn V Sn Sn Sn V V Sn Sn V Sn Sn Sn V, Cm, ×1, 13.85, +17.1
V Sn Sn V Sn V Sn Sn V Sn Sn Sn V Sn Sn Sn V Sn Sn V Sn V Sn V, ×3, 14.02, +18.0
V Sn Sn V Sn V Sn V V Sn Sn V V Sn Sn V V Sn Sn Sn Sn Sn Sn Sn, ×3, 13.94, +17.2
V Sn Sn Sn Sn Sn V V V Sn Sn V Sn Sn Sn V V Sn Sn V Sn V Sn Sn, ×3, 13.85, +18.9
V Sn Sn V Sn V Sn Sn V Sn Sn V V Sn Sn V V Sn Sn Sn V Sn Sn Sn, ×3, 13.90, +18.0
V Sn Sn V Sn Sn Sn Sn V Sn Sn V Sn Sn Sn V V Sn Sn V V Sn Sn V, ×3, 13.77, +18.3
V Sn Sn V Sn Sn Sn V V Sn Sn V Sn Sn Sn V V Sn Sn Sn Sn V Sn V, ×3, 13.98, +17.9
V Sn Sn V Sn Sn Sn Sn V Sn Sn V Sn Sn Sn Sn V Sn Sn V V V Sn V, ×3, 13.90, +13.7
V Sn Sn V Sn V Sn V V Sn Sn V V Sn Sn Sn V Sn Sn V Sn Sn Sn Sn, ×3, 13.90, +12.6
V Sn Sn V V Sn Sn Sn V Sn Sn V Sn Sn Sn V V Sn Sn V V Sn Sn Sn, ×3, 13.80, +17.1
V Sn Sn Sn Sn V Sn Sn V Sn Sn V V Sn Sn V V Sn Sn V Sn V Sn Sn, ×3, 14.02, +17.9
V Sn Sn V Sn V Sn Sn V Sn Sn V V V Sn Sn V Sn Sn Sn Sn Sn Sn V, ×3, 14.04, +18.1
V Sn Sn Sn Sn Sn Sn Sn V Sn Sn V Sn V V Sn V Sn Sn V Sn V Sn V, ×3, 13.94, +18.5
V Sn Sn V Sn V Sn Sn V Sn Sn V Sn Sn Sn V V Sn Sn V Sn V Sn Sn, ×3, 14.00, +13.6
V Sn Sn Sn Sn V Sn Sn V Sn Sn V V Sn Sn Sn V Sn Sn V Sn Sn V V, ×3, 13.92, +17.0
V Sn Sn V Sn V Sn Sn V Sn Sn V Sn Sn Sn Sn V Sn Sn V Sn Sn V V, ×3, 13.88, +13.2
V Sn Sn Sn Sn V Sn V V Sn Sn V Sn Sn Sn Sn V Sn Sn V Sn V Sn V, ×3, 14.05, +15.4
V Sn Sn V Sn V Sn Sn V Sn Sn V Sn Sn Sn V V Sn Sn V Sn Sn Sn V, ×3, 13.91, +12.8
V Sn Sn V Sn Sn Sn Sn V Sn Sn V Sn V Sn Sn V Sn Sn V Sn V Sn V, ×3, 14.00, +13.7
V Sn Sn V Sn Sn Sn Sn V Sn Sn V Sn Sn Sn V V Sn Sn V V Sn V Sn, ×3, 13.71, +17.1
V Sn Sn Sn Sn V Sn Sn V Sn Sn V V Sn Sn V V Sn Sn V Sn Sn Sn V, ×3, 13.94, +16.7
V Sn Sn Sn Sn Sn Sn Sn V Sn Sn V V V Sn Sn V Sn Sn V Sn V Sn V, ×3, 14.04, +19.3
V Sn Sn V Sn Sn Sn Sn V Sn Sn V Sn Sn Sn V V Sn Sn V V V Sn Sn, ×3, 13.90, +13.4
V Sn Sn V V V Sn Sn V Sn Sn V Sn Sn Sn V V Sn Sn V Sn Sn Sn Sn, ×3, 13.90, +12.9
V Sn Sn V Sn V Sn Sn V Sn Sn V V V Sn V V Sn Sn Sn Sn Sn Sn Sn, ×3, 14.02, +18.2
V Sn Sn V Sn V Sn Sn V Sn Sn V Sn Sn Sn Sn V Sn Sn V Sn V Sn V, ×3, 13.99, +13.5
V Sn Sn V Sn V Sn Sn V Sn Sn V V Sn V Sn V Sn Sn V Sn Sn Sn Sn, ×3, 13.82, +13.1
V Sn Sn V Sn V V Sn V Sn Sn V V Sn Sn Sn V Sn Sn V Sn Sn Sn Sn, ×3, 13.82, +15.5
V Sn Sn V Sn V Sn Sn V Sn Sn Sn V Sn Sn V V Sn Sn V Sn Sn V Sn, ×3, 13.87, +19.2
V Sn Sn V Sn Sn V Sn V Sn Sn V Sn Sn Sn Sn V Sn Sn V Sn V Sn V, ×3, 13.81, +13.8
V Sn Sn V Sn Sn V Sn V Sn Sn V Sn V Sn Sn V Sn Sn V V Sn Sn Sn, ×3, 13.83, +15.7
V Sn Sn Sn Sn V Sn Sn V Sn Sn V Sn Sn Sn V V Sn Sn V V Sn Sn V, ×3, 13.94, +17.7
V Sn Sn V Sn Sn Sn Sn V Sn Sn V V Sn Sn V V Sn Sn V Sn V Sn Sn, ×3, 13.89, +13.4
V Sn Sn V Sn Sn V Sn V Sn Sn V Sn Sn Sn V V Sn Sn V Sn Sn Sn V, ×3, 13.71, +17.4
V Sn Sn V Sn V Sn Sn V Sn Sn V Sn Sn Sn V V Sn Sn Sn Sn V Sn V, ×3, 14.05, +15.3
V Sn Sn V Sn Sn V Sn V Sn Sn Sn Sn V Sn Sn V Sn Sn V Sn V Sn V, ×3, 13.94, +17.1
V Sn Sn V V V V Sn V Sn Sn Sn Sn Sn Sn Sn V Sn Sn V Sn V Sn Sn, ×3, 13.96, +17.5
V Sn Sn V Sn V Sn V V Sn Sn V V Sn Sn Sn V Sn Sn Sn Sn Sn Sn V, ×3, 13.94, +15.9
V Sn Sn V Sn Sn Sn Sn V Sn Sn V V Sn Sn Sn V Sn Sn V Sn V V Sn, ×3, 13.83, +16.5

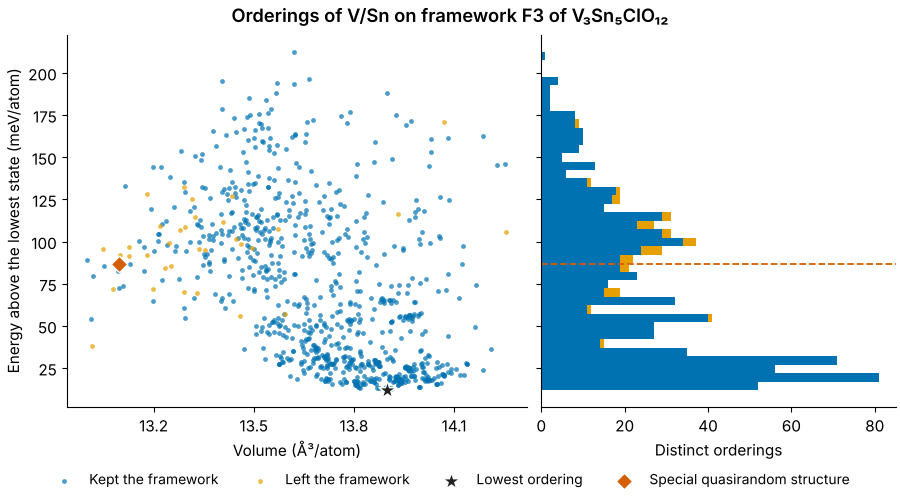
A sample of 851 orderings of V/Sn in the 63-atom cell of framework F3, weighted towards low energies, lies from +12.0 to +212.6 meV/atom once relaxed. The special quasirandom structure lies at +86.7. In 33 the atoms left the framework.
